# X-ray absorption at the K edges: GdTc4Pt12, polymorph F1

GdTc4Pt12 is treated as an alloy, with no charges.

At a K edge an X-ray lifts a 1s electron into the empty states that have p character at the same atom. The edge's place follows the atom's charge, and its shape the neighbours' arrangement, so it is a fingerprint of the site that needs no long-range order. An electron-loss spectrum at small angles has the same shape.

The hole pulls those states down, so it is put in. For each absorbing site a supercell is converged in r²SCAN at a cutoff of 450 eV, with the atoms held and one electron taken from that atom's 1s shell. With that density held, many more bands are found on a mesh at least as fine, and VASP sums the dipole transitions into the imaginary permittivity ε₂. It prints that multiplied by the factor CH_AMPLIFICATION, and the cross-section is σ = ωε₂V/c, with V the supercell's volume.

A transition's energy is the cost of making the hole, plus the empty level's own energy, which in a metal is counted from the Fermi level. That holds a constant of the absorber's PAW file, so only differences between crystals have meaning. The absorbing atom can have a fuller PAW file than the others, with its hole or without, so one supercell's energy and count of electrons can differ from one absorbing element to the next. The holes are made on sites that are picked to differ in the ground state's core levels and in neighbours, and each stands for the sites that are most like it in both. Quadrupole transitions, spin–orbit coupling, vibrations, multiplets and the hole's lifetime are left out.

Orderings of polymorph F1: F1-1, Cm, 34 atoms, standing for orderings with 67% of the polymorph's weight at 300 K; F1-45, Cm, 34 atoms, standing for orderings with 30% of the polymorph's weight at 300 K. Taken as metals: GdTc4Pt12, TcPt2, GdPt5, GdPt3.

Spins in F1-1 are parallel (ferromagnetic), the lowest order found in this cell; in F1-45 are parallel (ferromagnetic), as relaxed, which need not be the lowest order; in GdPt5 are parallel (ferromagnetic), as relaxed, which need not be the lowest order; in GdPt3 are parallel (ferromagnetic), as relaxed, which need not be the lowest order. The atoms of F1-1 stay where they were relaxed with parallel spins, and ± leaves out relaxing them again. A hole's supercell may have them parallel. No phase here has a Hubbard U.

For reference, TcPt2, GdPt5 and GdPt3 are relaxed in the same way and put through the same calculation. They made up the lowest mixture of competing phases at 0 K in the learned potential of the structure search. DFT may favour another mixture, so a sample that split could hold other phases, with other spectra.

## GdTc4Pt12, polymorph F1, ordering F1-1

Within 0.02 Å its space group is Cm, and its cell of 34 atoms has these vectors in Å, which fix x, y and z: a₁ = (0.0000, -3.8958, 0.0000); a₂ = (-8.1426, 1.9479, 0.0005); a₃ = (0.0291, 0.0000, -16.5244). Each atom's number in VASP's tables for this cell (a supercell has its own), its site and its fractional coordinates are:

```
  1 Tc1   0.93681 0.87362 0.58877
  2 Tc2   0.41754 0.83508 0.68878
  3 Tc3   0.56650 0.13299 0.61559
  4 Tc4   0.13970 0.27941 0.27222
  5 Tc5   0.17121 0.34241 0.63972
  6 Tc6   0.00765 0.01530 0.35041
  7 Tc7   0.33175 0.66351 0.56210
  8 Tc8   0.53565 0.07131 0.25233
  9 Gd1   0.59273 0.18546 0.00194
 10 Gd2   0.35370 0.70739 0.94163
 11 Pt1   0.23990 0.47981 0.41364
 12 Pt2   0.67544 0.35088 0.16033
 13 Pt3   0.50252 0.00504 0.84317
 14 Pt4   0.29071 0.58142 0.18916
 15 Pt5   0.39104 0.78208 0.32933
 16 Pt6   0.21241 0.42482 0.03952
 17 Pt7   0.05822 0.11644 0.13251
 18 Pt8   0.76654 0.53308 0.30165
 19 Pt9   0.08467 0.16934 0.50432
 20 Pt10  0.11785 0.23571 0.87493
 21 Pt11  0.03069 0.06138 0.72510
 22 Pt12  0.82951 0.65902 0.07210
 23 Pt13  0.44466 0.88932 0.10089
 24 Pt14  0.73451 0.46902 0.89900
 25 Pt15  0.85839 0.71679 0.44657
 26 Pt16  0.88719 0.77439 0.81207
 27 Pt17  0.70839 0.41679 0.53115
 28 Pt18  0.47248 0.94495 0.47502
 29 Pt19  0.26761 0.53522 0.78406
 30 Pt20  0.62117 0.24234 0.38514
 31 Pt21  0.91501 0.83002 0.21640
 32 Pt22  0.79820 0.59641 0.67076
 33 Pt23  0.65152 0.30305 0.75272
 34 Pt24  0.97325 0.94649 0.97103
```

| Site | Atoms in the cell | Neighbours (within 1.2 times either atom's nearest, as they are or scaled by covalent radii, with no atom but hydrogen between; a cation among anions lists only those) |
| --- | --- | --- |
| Tc1 | 1 | 6 Tc at 2.57–2.91 Å; 6 Pt at 2.63–2.79 Å |
| Tc2 | 1 | 4 Tc at 2.51–2.71 Å; 8 Pt at 2.75–2.91 Å |
| Tc3 | 1 | 5 Tc at 2.62–2.91 Å; 7 Pt at 2.65–2.78 Å |
| Tc4 | 1 | 3 Tc at 2.51–2.60 Å; 9 Pt at 2.66–2.88 Å |
| Tc5 | 1 | 3 Tc at 2.62–2.91 Å; 9 Pt at 2.64–2.89 Å |
| Tc6 | 1 | 3 Tc at 2.51–2.58 Å; 9 Pt at 2.68–2.91 Å |
| Tc7 | 1 | 4 Tc at 2.51–2.91 Å; 8 Pt at 2.71–2.87 Å |
| Tc8 | 1 | 4 Tc at 2.58–2.60 Å; 8 Pt at 2.60–2.91 Å |
| Gd1 | 1 | 12 Pt at 2.80–3.00 Å; 2 Gd at 3.90 Å |
| Gd2 | 1 | 12 Pt at 2.80–3.02 Å; 2 Gd at 3.90 Å |
| Pt1 | 1 | 10 Pt at 2.72–2.94 Å; 2 Tc at 2.85–2.87 Å |
| Pt2 | 1 | 3 Tc at 2.74–2.75 Å; 8 Pt at 2.75–2.90 Å; 1 Gd at 2.94 Å |
| Pt3 | 1 | 9 Pt at 2.75–2.91 Å; 1 Tc at 2.90 Å; 2 Gd at 2.92–3.00 Å |
| Pt4 | 1 | 11 Pt at 2.72–2.90 Å; 1 Tc at 2.82 Å |
| Pt5 | 1 | 3 Tc at 2.68–2.74 Å; 9 Pt at 2.73–2.85 Å |
| Pt6 | 1 | 9 Pt at 2.78–3.12 Å; 3 Gd at 2.82–2.82 Å |
| Pt7 | 1 | 3 Tc at 2.66–2.80 Å; 7 Pt at 2.72–3.00 Å; 2 Gd at 2.96 Å |
| Pt8 | 1 | 10 Pt at 2.72–2.85 Å; 2 Tc at 2.88 Å |
| Pt9 | 1 | 5 Tc at 2.64–2.83 Å; 7 Pt at 2.71–2.94 Å |
| Pt10 | 1 | 10 Pt at 2.75–3.12 Å; 2 Gd at 2.89 Å |
| Pt11 | 1 | 6 Tc at 2.69–2.75 Å; 6 Pt at 2.75–2.85 Å |
| Pt12 | 1 | 10 Pt at 2.74–3.25 Å; 2 Gd at 2.93 Å |
| Pt13 | 1 | 9 Pt at 2.74–2.94 Å; 1 Tc at 2.91 Å; 2 Gd at 2.92–3.02 Å |
| Pt14 | 1 | 9 Pt at 2.75–3.25 Å; 3 Gd at 2.84–2.87 Å |
| Pt15 | 1 | 4 Tc at 2.67–2.91 Å; 8 Pt at 2.73–2.82 Å |
| Pt16 | 1 | 8 Pt at 2.75–2.97 Å; 2 Tc at 2.86 Å; 2 Gd at 2.95 Å |
| Pt17 | 1 | 5 Tc at 2.70–2.84 Å; 7 Pt at 2.73–2.84 Å |
| Pt18 | 1 | 6 Tc at 2.71–2.89 Å; 6 Pt at 2.71–2.84 Å |
| Pt19 | 1 | 9 Pt at 2.75–2.87 Å; 2 Tc at 2.85–2.91 Å; 1 Gd at 2.95 Å |
| Pt20 | 1 | 5 Tc at 2.60–2.75 Å; 7 Pt at 2.74–2.84 Å |
| Pt21 | 1 | 3 Tc at 2.68–2.83 Å; 9 Pt at 2.72–2.84 Å |
| Pt22 | 1 | 7 Tc at 2.63–2.89 Å; 5 Pt at 2.73–2.75 Å |
| Pt23 | 1 | 3 Tc at 2.65–2.72 Å; 9 Pt at 2.75–2.86 Å |
| Pt24 | 1 | 4 Gd at 2.80 Å; 8 Pt at 2.84–3.00 Å |

Its holes are made in a supercell of 102 atoms, in which a hole's images lie at least 10.0 Å away. It has no gap, so the electron stays in the cell, at the Fermi level.

A hole in Tc1's 1s shell, on a 4×4×2 mesh, with a net moment of 42 μB before it. The settings with the hole are below, and then the last cycles without it and with it.

```
ENCUT = 450
LREAL = Auto
NBANDS = 638
ISMEAR = 0
SIGMA = 0.1
ISPIN = 2
NELECT = 1143.0
METAGGA = R2SCAN
ICORELEVEL = 2
CLNT = 1
CLN = 1
CLL = 0
CLZ = 1

       N       E                     dE             d eps       ncg     rms          rms(c)
DAV:  21    -0.461114979561E+04    0.63559E-04   -0.17792E-03 79845   0.137E-01    0.374E-01
DAV:  22    -0.461114978101E+04    0.14597E-04   -0.60561E-04 50835   0.709E-02
   1 F= -.46111498E+04 E0= -.46109662E+04  d E =-.367202E+00  mag=    42.3356
the core state eigenenergies are
   1-  1s -20947.1603  2s  -2995.3500  2p  -2684.5719  3s   -517.4537  3p   -414.1484
       3d   -246.7595

       N       E                     dE             d eps       ncg     rms          rms(c)
DAV:  14    -0.446610080741E+04   -0.59563E-04   -0.12063E-03 70965   0.865E-02    0.138E-01
DAV:  15    -0.446610073291E+04    0.74503E-04   -0.37905E-04 43770   0.715E-02
   1 F= -.44661007E+04 E0= -.44659151E+04  d E =-.371300E+00  mag=    42.3260
```

The transitions use 1500 bands on a 4×4×3 mesh, and are amplified 2e+07 times. These are VASP's rows round the strongest, with the energy in eV on its own scale and ε₂ along xx, yy and zz, cut of the off-diagonal columns, which aren't used:

```
  20885.713917507492      0.197685133996      0.168577559855      0.186399658884
  20885.739152493432      0.193170837486      0.145926923624      0.183393650469
  20885.764387479368      0.206714753263      0.128814148367      0.178790108818
  20885.789622465309      0.228822107370      0.124777475777      0.176100062549
  20885.814857451249      0.250404891623      0.132817379890      0.178743565439
  20885.840092437185      0.264411877280      0.145208677893      0.188246242074
  20885.865327423126      0.266554830526      0.153231152769      0.200985550204
  20885.890562409066      0.255590953572      0.153845564834      0.205991162715
  20885.915797395006      0.233172429107      0.149615175156      0.196734028609
  20885.941032380942      0.206302983260      0.145833142828      0.181736626596
  20885.966267366883      0.183130155820      0.146020953582      0.173691546992
  20885.991502352823      0.170637885755      0.150484247388      0.178885515837
  20886.016737338759      0.174243628763      0.158806386923      0.195498193693
```

In the strongest row the mean of xx, yy and zz is 0.207, so before any further broadening σ = 20885.9 eV × (0.207/2e+07) × 1573 Å³/(ħc = 1973.3 eV Å) = 0.0172 Mb, as 1 Å² is 100 Mb. The table's scale differs from the bands' by a constant, and on theirs that row is at 26.34 eV.

With the PAW file's arbitrary constant, the hole changes the energy by (-4465.915) − (-4610.966) = 145.051 eV, and the lowest empty level is at 11.177 eV, with the Fermi level at 11.176. So on the scale with that constant, which isn't the photon's energy, the transitions begin at 145.052 eV. This site stands for Tc1, Tc3.

A hole in Tc6's 1s shell, on a 4×4×2 mesh, with a net moment of 42 μB before it. The settings with the hole are below, and then the last cycles without it and with it.

```
ENCUT = 450
LREAL = Auto
NBANDS = 638
ISMEAR = 0
SIGMA = 0.1
ISPIN = 2
NELECT = 1143.0
METAGGA = R2SCAN
ICORELEVEL = 2
CLNT = 1
CLN = 1
CLL = 0
CLZ = 1

       N       E                     dE             d eps       ncg     rms          rms(c)
DAV:  21    -0.461114771698E+04   -0.58062E-04   -0.23237E-03 84300   0.122E-01    0.475E-01
DAV:  22    -0.461114768672E+04    0.30258E-04   -0.62674E-04 53055   0.818E-02
   1 F= -.46111477E+04 E0= -.46109641E+04  d E =-.367146E+00  mag=    42.3462
the core state eigenenergies are
   1-  1s -20947.2815  2s  -2995.4599  2p  -2684.6827  3s   -517.5580  3p   -414.2527
       3d   -246.8636

       N       E                     dE             d eps       ncg     rms          rms(c)
DAV:  14    -0.446604002431E+04    0.37781E-03   -0.15844E-03 69960   0.132E-01    0.146E-01
DAV:  15    -0.446604004134E+04   -0.17028E-04   -0.39595E-04 46275   0.592E-02
   1 F= -.44660400E+04 E0= -.44658555E+04  d E =-.369120E+00  mag=    42.3314
```

The transitions use 1500 bands on a 4×4×3 mesh, and are amplified 2e+07 times. These are VASP's rows round the strongest, with the energy in eV on its own scale and ε₂ along xx, yy and zz, cut of the off-diagonal columns, which aren't used:

```
  20890.393984738665      0.194103938679      0.150888176974      0.156381121030
  20890.419218659554      0.202460351325      0.156572482937      0.164745859018
  20890.444452580439      0.220712796597      0.160532302086      0.169560570225
  20890.469686501325      0.250272594690      0.163430060745      0.168048590144
  20890.494920422214      0.275800052032      0.165543027682      0.166252458239
  20890.520154343099      0.288571590723      0.166590297512      0.167716816202
  20890.545388263985      0.291490927057      0.166106622683      0.169809978364
  20890.570622184874      0.279604278168      0.163174368031      0.169265477799
  20890.595856105760      0.250202548800      0.159448512906      0.165292989898
  20890.621090026645      0.226033355903      0.161390879165      0.163918083334
  20890.646323947534      0.222590667935      0.170329930080      0.171553304336
  20890.671557868420      0.226897414669      0.176764438743      0.181895783796
  20890.696791789305      0.229959033804      0.175421236991      0.183329174767
```

In the strongest row the mean of xx, yy and zz is 0.209, so before any further broadening σ = 20890.5 eV × (0.209/2e+07) × 1573 Å³/(ħc = 1973.3 eV Å) = 0.0174 Mb, as 1 Å² is 100 Mb. The table's scale differs from the bands' by a constant, and on theirs that row is at 31.02 eV.

With the PAW file's arbitrary constant, the hole changes the energy by (-4465.855) − (-4610.964) = 145.109 eV, and the lowest empty level is at 11.178 eV, with the Fermi level at 11.178. So on the scale with that constant, which isn't the photon's energy, the transitions begin at 145.109 eV. This site stands for Tc2, Tc4, Tc5, Tc6, Tc7, Tc8.

## GdTc4Pt12, polymorph F1, ordering F1-45

Within 0.02 Å its space group is Cm, and its cell of 34 atoms has these vectors in Å, which fix x, y and z: a₁ = (0.0000, -3.9036, 0.0000); a₂ = (-8.1244, 1.9518, 0.0053); a₃ = (0.0149, 0.0000, -16.5192). Each atom's number in VASP's tables for this cell (a supercell has its own), its site and its fractional coordinates are:

```
  1 Tc1   0.75810 0.51620 0.30281
  2 Tc2   0.09242 0.18484 0.50140
  3 Tc3   0.56418 0.12836 0.61523
  4 Tc4   0.03789 0.07579 0.72466
  5 Tc5   0.15355 0.30710 0.27648
  6 Tc6   0.16885 0.33769 0.63990
  7 Tc7   0.01552 0.03105 0.36027
  8 Tc8   0.61902 0.23803 0.38686
  9 Gd1   0.59398 0.18796 0.00160
 10 Gd2   0.35425 0.70850 0.94118
 11 Pt1   0.94940 0.89879 0.58605
 12 Pt2   0.23735 0.47470 0.41329
 13 Pt3   0.68093 0.36185 0.16111
 14 Pt4   0.50457 0.00914 0.84186
 15 Pt5   0.29575 0.59151 0.19362
 16 Pt6   0.38762 0.77525 0.33099
 17 Pt7   0.21431 0.42861 0.04464
 18 Pt8   0.06129 0.12258 0.13022
 19 Pt9   0.42093 0.84187 0.69666
 20 Pt10  0.11827 0.23653 0.87125
 21 Pt11  0.83001 0.66002 0.06901
 22 Pt12  0.44475 0.88950 0.10112
 23 Pt13  0.73410 0.46819 0.89977
 24 Pt14  0.85597 0.71193 0.44065
 25 Pt15  0.88987 0.77974 0.81255
 26 Pt16  0.70492 0.40984 0.53199
 27 Pt17  0.47931 0.95862 0.47120
 28 Pt18  0.32495 0.64990 0.55725
 29 Pt19  0.26848 0.53696 0.78427
 30 Pt20  0.53484 0.06967 0.24951
 31 Pt21  0.91448 0.82897 0.21836
 32 Pt22  0.79710 0.59420 0.67055
 33 Pt23  0.65117 0.30234 0.75097
 34 Pt24  0.97429 0.94858 0.97169
```

| Site | Atoms in the cell | Neighbours (within 1.2 times either atom's nearest, as they are or scaled by covalent radii, with no atom but hydrogen between; a cation among anions lists only those) |
| --- | --- | --- |
| Tc1 | 1 | 3 Tc at 2.62–2.65 Å; 9 Pt at 2.65–2.91 Å |
| Tc2 | 1 | 6 Tc at 2.60–2.75 Å; 6 Pt at 2.71–2.77 Å |
| Tc3 | 1 | 6 Tc at 2.62–2.75 Å; 6 Pt at 2.65–2.75 Å |
| Tc4 | 1 | 3 Tc at 2.55–2.69 Å; 9 Pt at 2.70–2.81 Å |
| Tc5 | 1 | 5 Tc at 2.62–2.73 Å; 7 Pt at 2.64–2.84 Å |
| Tc6 | 1 | 4 Tc at 2.55–2.62 Å; 8 Pt at 2.69–2.90 Å |
| Tc7 | 1 | 4 Tc at 2.61–2.64 Å; 8 Pt at 2.69–2.91 Å |
| Tc8 | 1 | 7 Tc at 2.61–2.75 Å; 5 Pt at 2.65–2.77 Å |
| Gd1 | 1 | 12 Pt at 2.80–3.01 Å; 2 Gd at 3.90 Å |
| Gd2 | 1 | 12 Pt at 2.80–3.02 Å; 2 Gd at 3.90 Å |
| Pt1 | 1 | 4 Tc at 2.70–2.74 Å; 8 Pt at 2.71–2.85 Å |
| Pt2 | 1 | 6 Tc at 2.64–2.77 Å; 6 Pt at 2.77–2.82 Å |
| Pt3 | 1 | 3 Tc at 2.65–2.76 Å; 8 Pt at 2.75–2.86 Å; 1 Gd at 2.99 Å |
| Pt4 | 1 | 8 Pt at 2.73–2.94 Å; 2 Tc at 2.80 Å; 2 Gd at 2.94–3.01 Å |
| Pt5 | 1 | 3 Tc at 2.69–2.73 Å; 9 Pt at 2.71–2.89 Å |
| Pt6 | 1 | 8 Pt at 2.71–2.80 Å; 4 Tc at 2.89–2.91 Å |
| Pt7 | 1 | 9 Pt at 2.74–3.26 Å; 3 Gd at 2.85–2.85 Å |
| Pt8 | 1 | 9 Pt at 2.76–2.97 Å; 1 Tc at 2.84 Å; 2 Gd at 2.93 Å |
| Pt9 | 1 | 3 Tc at 2.69–2.76 Å; 9 Pt at 2.71–2.87 Å |
| Pt10 | 1 | 8 Pt at 2.73–2.87 Å; 1 Tc at 2.75 Å; 2 Gd at 2.93 Å; 1 Pt at 3.26 Å |
| Pt11 | 1 | 10 Pt at 2.74–3.20 Å; 2 Gd at 2.90 Å |
| Pt12 | 1 | 10 Pt at 2.75–2.94 Å; 2 Gd at 2.93–3.02 Å |
| Pt13 | 1 | 9 Pt at 2.75–3.20 Å; 3 Gd at 2.83–2.84 Å |
| Pt14 | 1 | 10 Pt at 2.71–2.88 Å; 2 Tc at 2.78–2.91 Å |
| Pt15 | 1 | 9 Pt at 2.74–2.96 Å; 1 Tc at 2.81 Å; 2 Gd at 2.94 Å |
| Pt16 | 1 | 6 Tc at 2.67–2.77 Å; 6 Pt at 2.73–2.88 Å |
| Pt17 | 1 | 6 Tc at 2.67–2.75 Å; 6 Pt at 2.75–2.88 Å |
| Pt18 | 1 | 11 Pt at 2.74–2.88 Å; 1 Tc at 2.88 Å |
| Pt19 | 1 | 10 Pt at 2.75–2.87 Å; 1 Tc at 2.88 Å; 1 Gd at 2.94 Å |
| Pt20 | 1 | 5 Tc at 2.65–2.78 Å; 7 Pt at 2.75–2.85 Å |
| Pt21 | 1 | 10 Pt at 2.73–2.82 Å; 2 Tc at 2.86–2.90 Å |
| Pt22 | 1 | 10 Pt at 2.72–2.84 Å; 2 Tc at 2.90 Å |
| Pt23 | 1 | 5 Tc at 2.65–2.72 Å; 7 Pt at 2.72–2.84 Å |
| Pt24 | 1 | 4 Gd at 2.80–2.80 Å; 8 Pt at 2.84–2.97 Å |

Its holes are made in a supercell of 102 atoms, in which a hole's images lie at least 10.0 Å away. It has no gap, so the electron stays in the cell, at the Fermi level.

A hole in Tc1's 1s shell, on a 4×4×2 mesh, with a net moment of 42 μB before it. The settings with the hole are below, and then the last cycles without it and with it.

```
ENCUT = 450
LREAL = Auto
NBANDS = 638
ISMEAR = 0
SIGMA = 0.1
ISPIN = 2
NELECT = 1143.0
METAGGA = R2SCAN
ICORELEVEL = 2
CLNT = 1
CLN = 1
CLL = 0
CLZ = 1

       N       E                     dE             d eps       ncg     rms          rms(c)
DAV:  24    -0.461035386328E+04   -0.18858E-03   -0.13762E-03 69795   0.141E-01    0.119E+00
DAV:  25    -0.461035385347E+04    0.98058E-05   -0.44813E-04 45300   0.553E-02
   1 F= -.46103539E+04 E0= -.46101465E+04  d E =-.414618E+00  mag=   -41.8383
the core state eigenenergies are
   1-  1s -20947.4074  2s  -2995.5814  2p  -2684.8049  3s   -517.6679  3p   -414.3626
       3d   -246.9743

       N       E                     dE             d eps       ncg     rms          rms(c)
DAV:  15    -0.446525103733E+04   -0.15111E-03   -0.66981E-04 53370   0.756E-02    0.204E-01
DAV:  16    -0.446525095271E+04    0.84616E-04   -0.26626E-04 34785   0.516E-02
   1 F= -.44652510E+04 E0= -.44650418E+04  d E =-.418276E+00  mag=   -41.7839
```

The transitions use 1500 bands on a 4×4×3 mesh, and are amplified 2e+07 times. These are VASP's rows round the strongest, with the energy in eV on its own scale and ε₂ along xx, yy and zz, cut of the off-diagonal columns, which aren't used:

```
  20886.828002746024      0.182714491922      0.194684291765      0.200312835961
  20886.853237776693      0.173470726175      0.204106020992      0.185436527313
  20886.878472807362      0.170376645572      0.216347448001      0.170419619297
  20886.903707838032      0.174067325456      0.233020886294      0.169065175993
  20886.928942868701      0.182494436272      0.246236183129      0.183574866335
  20886.954177899370      0.193059558906      0.249696379499      0.204680859249
  20886.979412930043      0.198079246569      0.249956138711      0.217799314077
  20887.004647960712      0.193705514920      0.248727871219      0.215783336912
  20887.029882991381      0.186681054769      0.237471443266      0.207297628770
  20887.055118022050      0.183988520995      0.217138660337      0.200224606419
  20887.080353052719      0.185294869057      0.202319408286      0.192160297301
  20887.105588083388      0.188833956094      0.203602861557      0.183434375258
  20887.130823114057      0.192511808396      0.208629047829      0.175402016595
```

In the strongest row the mean of xx, yy and zz is 0.222, so before any further broadening σ = 20887.0 eV × (0.222/2e+07) × 1572 Å³/(ħc = 1973.3 eV Å) = 0.0185 Mb, as 1 Å² is 100 Mb. The table's scale differs from the bands' by a constant, and on theirs that row is at 27.46 eV.

With the PAW file's arbitrary constant, the hole changes the energy by (-4465.042) − (-4610.147) = 145.105 eV, and the lowest empty level is at 11.131 eV, with the Fermi level at 11.131. So on the scale with that constant, which isn't the photon's energy, the transitions begin at 145.105 eV. This site stands for Tc1, Tc4, Tc6, Tc7.

A hole in Tc3's 1s shell, on a 4×4×2 mesh, with a net moment of 42 μB before it. The settings with the hole are below, and then the last cycles without it and with it.

```
ENCUT = 450
LREAL = Auto
NBANDS = 638
ISMEAR = 0
SIGMA = 0.1
ISPIN = 2
NELECT = 1143.0
METAGGA = R2SCAN
ICORELEVEL = 2
CLNT = 1
CLN = 1
CLL = 0
CLZ = 1

       N       E                     dE             d eps       ncg     rms          rms(c)
DAV:  22    -0.461035516129E+04   -0.10592E-03   -0.90555E-04 60780   0.124E-01    0.121E-01
DAV:  23    -0.461035523022E+04   -0.68933E-04   -0.31175E-04 37185   0.471E-02
   1 F= -.46103552E+04 E0= -.46101476E+04  d E =-.415278E+00  mag=   -42.0757
the core state eigenenergies are
   1-  1s -20947.2183  2s  -2995.4179  2p  -2684.6394  3s   -517.5186  3p   -414.2134
       3d   -246.8253

       N       E                     dE             d eps       ncg     rms          rms(c)
DAV:  14    -0.446529632161E+04    0.98974E-04   -0.17179E-03 67905   0.919E-02    0.127E-01
DAV:  15    -0.446529633333E+04   -0.11721E-04   -0.54801E-04 53715   0.556E-02
   1 F= -.44652963E+04 E0= -.44650895E+04  d E =-.413689E+00  mag=   -41.9771
```

The transitions use 1500 bands on a 4×4×3 mesh, and are amplified 2e+07 times. These are VASP's rows round the strongest, with the energy in eV on its own scale and ε₂ along xx, yy and zz, cut of the off-diagonal columns, which aren't used:

```
  20886.366590135502      0.248236336641      0.187637169120      0.205024896503
  20886.391825984629      0.251058655016      0.178215633601      0.203615903878
  20886.417061833756      0.243143594402      0.180011636498      0.195377768785
  20886.442297682886      0.232474598938      0.199544276270      0.186099035991
  20886.467533532013      0.224096157383      0.228684055767      0.189246481737
  20886.492769381144      0.215590467569      0.252487967208      0.207627235205
  20886.518005230271      0.203978148241      0.256567711946      0.221953654438
  20886.543241079398      0.190698706777      0.239731049665      0.218375329694
  20886.568476928529      0.179531648786      0.219607475942      0.204966979286
  20886.593712777656      0.172672286219      0.209593658757      0.190978547400
  20886.618948626787      0.167840288578      0.202119547255      0.179742295272
  20886.644184475914      0.161114426363      0.188389903433      0.178221200675
  20886.669420325044      0.155774984650      0.174180994802      0.189151348027
```

In the strongest row the mean of xx, yy and zz is 0.227, so before any further broadening σ = 20886.5 eV × (0.227/2e+07) × 1572 Å³/(ħc = 1973.3 eV Å) = 0.0189 Mb, as 1 Å² is 100 Mb. The table's scale differs from the bands' by a constant, and on theirs that row is at 26.99 eV.

With the PAW file's arbitrary constant, the hole changes the energy by (-4465.089) − (-4610.148) = 145.058 eV, and the lowest empty level is at 11.137 eV, with the Fermi level at 11.137. So on the scale with that constant, which isn't the photon's energy, the transitions begin at 145.058 eV. This site stands for Tc2, Tc3, Tc5, Tc8.

## TcPt2, a competing phase

Within 0.02 Å its space group is I4/mmm, and its cell of 3 atoms has these vectors in Å, which fix x, y and z: a₁ = (0.0000, -2.7255, 0.0000); a₂ = (-2.7255, 0.0000, 0.0000); a₃ = (1.3628, -1.3628, -5.9340). Each atom's number in VASP's tables for this cell (a supercell has its own), its site and its fractional coordinates are:

```
  1 Tc1   0.00000 0.00000 0.00000
  2 Pt1   0.65891 0.34109 0.68217
  3 Pt1   0.34109 0.65891 0.31783
```

| Site | Atoms in the cell | Neighbours (within 1.2 times either atom's nearest, as they are or scaled by covalent radii, with no atom but hydrogen between; a cation among anions lists only those) |
| --- | --- | --- |
| Tc1 | 1 | 8 Pt at 2.70 Å; 4 Tc at 2.73 Å |
| Pt1 | 2 | 4 Tc at 2.70 Å; 8 Pt at 2.73–2.90 Å |

Its holes are made in a supercell of 39 atoms, in which a hole's images lie at least 9.1 Å away. It has no gap, so the electron stays in the cell, at the Fermi level.

A hole in Tc1's 1s shell, on a 4×5×4 mesh. The settings with the hole are below, and then the last cycles without it and with it.

```
ENCUT = 450
LREAL = Auto
NBANDS = 234
ISMEAR = 0
SIGMA = 0.1
NELECT = 432.0
METAGGA = R2SCAN
ICORELEVEL = 2
CLNT = 1
CLN = 1
CLL = 0
CLZ = 1

       N       E                     dE             d eps       ncg     rms          rms(c)
DAV:  13    -0.168479239000E+04   -0.45268E-05   -0.47517E-04 26019   0.560E-02    0.276E-02
DAV:  14    -0.168479239920E+04   -0.92014E-05   -0.57703E-05 12438   0.226E-02
   1 F= -.16847924E+04 E0= -.16847235E+04  d E =-.137870E+00
the core state eigenenergies are
   1-  1s -20946.4765  2s  -2994.6612  2p  -2683.8836  3s   -516.7577  3p   -413.4525
       3d   -246.0639

       N       E                     dE             d eps       ncg     rms          rms(c)
DAV:  20    -0.153964389024E+04    0.20129E-03   -0.71015E-04 29277   0.880E-02    0.818E-02
DAV:  21    -0.153964387004E+04    0.20205E-04   -0.16460E-04 16191   0.400E-02
   1 F= -.15396439E+04 E0= -.15395708E+04  d E =-.146041E+00
```

The transitions use 540 bands on a 5×6×5 mesh, and are amplified 2e+07 times. These are VASP's rows round the strongest, with the energy in eV on its own scale and ε₂ along xx, yy and zz, cut of the off-diagonal columns, which aren't used:

```
  20891.176952812788      0.198462936561      0.198462936561      0.561385210701
  20891.202169914584      0.203518365602      0.203518365602      0.644172449136
  20891.227387016384      0.247970889769      0.247970889769      0.739377706990
  20891.252604118181      0.311501864810      0.311501864810      0.814580213331
  20891.277821219977      0.374541285021      0.374541285021      0.886796155516
  20891.303038321774      0.423773906087      0.423773906087      0.975686711109
  20891.328255423570      0.447560918243      0.447560918243      1.058572045253
  20891.353472525370      0.438190637316      0.438190637316      1.060543272759
  20891.378689627167      0.404059642141      0.404059642141      0.950879120134
  20891.403906728963      0.353562980527      0.353562980527      0.820476685957
  20891.429123830760      0.298736035636      0.298736035636      0.748956651703
  20891.454340932560      0.264476806712      0.264476806712      0.743404480223
  20891.479558034356      0.260031538785      0.260031538785      0.812641987201
```

In the strongest row the mean of xx, yy and zz is 0.651, so before any further broadening σ = 20891.3 eV × (0.651/2e+07) × 573 Å³/(ħc = 1973.3 eV Å) = 0.0198 Mb, as 1 Å² is 100 Mb. The table's scale differs from the bands' by a constant, and on theirs that row is at 31.81 eV.

With the PAW file's arbitrary constant, the hole changes the energy by (-1539.571) − (-1684.723) = 145.153 eV, and the lowest empty level is at 12.076 eV, with the Fermi level at 12.083. So on the scale with that constant, which isn't the photon's energy, the transitions begin at 145.145 eV. This site stands for Tc1.

## GdPt5, a competing phase

Within 0.02 Å its space group is P6/mmm, and its cell of 6 atoms has these vectors in Å, which fix x, y and z: a₁ = (0.0000, 0.0000, 4.4064); a₂ = (5.3186, 0.0000, 0.0000); a₃ = (-2.6593, 4.6060, 0.0000). Each atom's number in VASP's tables for this cell (a supercell has its own), its site and its fractional coordinates are:

```
  1 Gd1   0.00000 0.00000 0.00000
  2 Pt1   0.00000 0.33333 0.66667
  3 Pt1   0.00000 0.66667 0.33333
  4 Pt2   0.50000 0.50000 0.00000
  5 Pt2   0.50000 0.50000 0.50000
  6 Pt2   0.50000 0.00000 0.50000
```

| Site | Atoms in the cell | Neighbours (within 1.2 times either atom's nearest, as they are or scaled by covalent radii, with no atom but hydrogen between; a cation among anions lists only those) |
| --- | --- | --- |
| Gd1 | 1 | 6 Pt at 3.07 Å; 12 Pt at 3.45 Å |
| Pt1 | 2 | 6 Pt at 2.69 Å; 3 Pt at 3.07 Å; 3 Gd at 3.07 Å |
| Pt2 | 3 | 8 Pt at 2.66–2.69 Å; 4 Gd at 3.45 Å |

Its holes are made in a supercell of 36 atoms, in which a hole's images lie at least 9.2 Å away. It has no gap, so the electron stays in the cell, at the Fermi level.

## GdPt3, a competing phase

Within 0.02 Å its space group is Pm-3m, and its cell of 4 atoms has these vectors in Å, which fix x, y and z: a₁ = (4.1008, 0.0000, 0.0000); a₂ = (0.0000, 4.1008, 0.0000); a₃ = (0.0000, 0.0000, 4.1008). Each atom's number in VASP's tables for this cell (a supercell has its own), its site and its fractional coordinates are:

```
  1 Gd1   0.00000 0.00000 0.00000
  2 Pt1   0.00000 0.50000 0.50000
  3 Pt1   0.50000 0.50000 0.00000
  4 Pt1   0.50000 0.00000 0.50000
```

| Site | Atoms in the cell | Neighbours (within 1.2 times either atom's nearest, as they are or scaled by covalent radii, with no atom but hydrogen between; a cation among anions lists only those) |
| --- | --- | --- |
| Gd1 | 1 | 12 Pt at 2.90 Å; 6 Gd at 4.10 Å |
| Pt1 | 3 | 4 Gd at 2.90 Å; 8 Pt at 2.90 Å |

Its holes are made in a supercell of 36 atoms, in which a hole's images lie at least 9.2 Å away. It has no gap, so the electron stays in the cell, at the Fermi level.

## The spectra

Each is the mean over directions and sites, broadened by a Gaussian of 0.7 eV and a Lorentzian of 0.4 eV. Energies are counted from where the reference's curve first reaches half its greatest height. Two crystals' maxima need not be the same features. So the reference's whole curve is moved, in steps of 0.01 eV up to 4 either way, and scaled, until it fits the other best by least squares, leaving out the last 4 eV. The misfit is the root mean square of what is left, as a share of the curve's own, and the shift is given only where that is under 15%. Transitions are kept up to 20 eV above the lowest empty level, or until bands run out, so an edge with weak low states ends soon after its main peak. A charged cell's images would raise a tightly bound final state by their energy and lower a free one by as much, so they aren't corrected for. The error bar is the largest of the difference between two crystals' image energies, the fit's own uncertainty, taken as half the range of shifts whose misfit is within a tenth of the best, and the spectra's step of 0.05 eV. Gd's edge in GdTc4Pt12 wasn't calculated. Pt's edge in GdTc4Pt12 wasn't calculated. In F1-1 these sites' edges stand in for their element's other sites: Tc1 and Tc6 (of 8 sites). In F1-45 these sites' edges stand in for their element's other sites: Tc1 and Tc3 (of 8 sites).

### Tc

The curves' zero, the half height of TcPt2's, lies at 153.35 eV on the scale with the file's constant. The cross-sections are in Mb per atom.

| Energy (eV) | GdTc4Pt12 (F1) | TcPt2 |
| --- | --- | --- |
| -11.30 | 0.0000367 | 0.0000353 |
| -11.05 | 0.0000442 | 0.0000419 |
| -10.80 | 0.0000536 | 0.0000502 |
| -10.55 | 0.0000646 | 0.0000601 |
| -10.30 | 0.0000784 | 0.0000726 |
| -10.05 | 0.0000959 | 0.0000879 |
| -9.80 | 0.00012 | 0.000109 |
| -9.55 | 0.000154 | 0.000138 |
| -9.30 | 0.000208 | 0.000183 |
| -9.05 | 0.00031 | 0.000265 |
| -8.80 | 0.000525 | 0.000435 |
| -8.55 | 0.00095 | 0.000774 |
| -8.30 | 0.00161 | 0.0013 |
| -8.05 | 0.00236 | 0.00189 |
| -7.80 | 0.00296 | 0.00237 |
| -7.55 | 0.00331 | 0.00269 |
| -7.30 | 0.00343 | 0.00293 |
| -7.05 | 0.00339 | 0.0032 |
| -6.80 | 0.00329 | 0.00356 |
| -6.55 | 0.00322 | 0.00398 |
| -6.30 | 0.00323 | 0.00434 |
| -6.05 | 0.00338 | 0.00446 |
| -5.80 | 0.00372 | 0.00435 |
| -5.55 | 0.00416 | 0.00418 |
| -5.30 | 0.00454 | 0.00415 |
| -5.05 | 0.00476 | 0.00427 |
| -4.80 | 0.00482 | 0.00443 |
| -4.55 | 0.00479 | 0.00451 |
| -4.30 | 0.00474 | 0.0045 |
| -4.05 | 0.00473 | 0.00451 |
| -3.80 | 0.00476 | 0.00457 |
| -3.55 | 0.00481 | 0.00464 |
| -3.30 | 0.00483 | 0.00463 |
| -3.05 | 0.00482 | 0.00455 |
| -2.80 | 0.00478 | 0.0044 |
| -2.55 | 0.00472 | 0.00425 |
| -2.30 | 0.00469 | 0.00422 |
| -2.05 | 0.00471 | 0.00442 |
| -1.80 | 0.00475 | 0.00473 |
| -1.55 | 0.0048 | 0.00492 |
| -1.30 | 0.00497 | 0.00491 |
| -1.05 | 0.00528 | 0.00483 |
| -0.80 | 0.0057 | 0.00497 |
| -0.55 | 0.0061 | 0.00553 |
| -0.30 | 0.0064 | 0.00642 |
| -0.05 | 0.00662 | 0.00744 |
| +0.20 | 0.0068 | 0.0084 |
| +0.45 | 0.00694 | 0.00906 |
| +0.70 | 0.00697 | 0.00906 |
| +0.95 | 0.00687 | 0.00825 |
| +1.20 | 0.00672 | 0.00701 |
| +1.45 | 0.00665 | 0.00594 |
| +1.70 | 0.00675 | 0.0053 |
| +1.95 | 0.00703 | 0.0051 |
| +2.20 | 0.00739 | 0.00527 |
| +2.45 | 0.00768 | 0.0057 |
| +2.70 | 0.00787 | 0.0063 |
| +2.95 | 0.0081 | 0.00691 |
| +3.20 | 0.00845 | 0.0074 |
| +3.45 | 0.00883 | 0.00778 |
| +3.70 | 0.00921 | 0.00824 |
| +3.95 | 0.00969 | 0.00894 |
| +4.20 | 0.0103 | 0.00981 |
| +4.45 | 0.0111 | 0.0105 |
| +4.70 | 0.0118 | 0.0107 |
| +4.95 | 0.0125 | 0.0108 |
| +5.20 | 0.0132 | 0.011 |
| +5.45 | 0.0137 | 0.0117 |
| +5.70 | 0.014 | 0.0124 |
| +5.95 | 0.0142 | 0.0133 |
| +6.20 | 0.0144 | 0.014 |
| +6.45 | 0.0145 | 0.0144 |
| +6.70 | 0.0147 | 0.0146 |
| +6.95 | 0.0148 | 0.0146 |
| +7.20 | 0.0147 | 0.0146 |
| +7.45 | 0.0144 | 0.0149 |
| +7.70 | 0.0141 | 0.0151 |
| +7.95 | 0.0138 | 0.0151 |
| +8.20 | 0.0134 | 0.0149 |
| +8.45 | 0.0129 | 0.0148 |
| +8.70 | 0.0123 | 0.0147 |
| +8.95 | 0.0117 | 0.0146 |
| +9.20 | 0.0112 | 0.0145 |
| +9.45 | 0.011 | 0.0144 |
| +9.70 | 0.011 | 0.0142 |
| +9.95 | 0.011 | 0.0135 |
| +10.20 | 0.0109 | 0.0124 |
| +10.45 | 0.0106 | 0.0111 |

| Element | Phase | Fitted shift (eV) | The fit's uncertainty (eV) | Difference of image energies (eV) |
| --- | --- | --- | --- | --- |
| Tc | GdTc4Pt12 (F1) | -0.42 | 0.40 | none |

| Element | Phase | Reference | Up to five most prominent maxima, in eV (height in Mb) | Misfit to the reference (%) | Shift that aligns them (eV) |
| --- | --- | --- | --- | --- | --- |
| Tc | GdTc4Pt12 (F1) | TcPt2 | +7.0 (0.0148) | 11.1 | -0.42 ± 0.40 |
| Tc | TcPt2 | TcPt2 | +0.6 (0.00916), +7.8 (0.0151) | the reference |  |

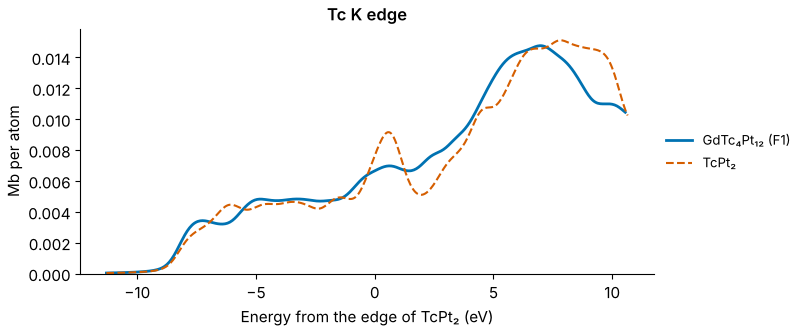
The K edges of a powder of GdTc4Pt12 (F1) and of its competing phases, with a whole core hole, in r²SCAN. Lines are broadened by a Gaussian of 0.7 eV and a Lorentzian of 0.4 eV. The hole's lifetime isn't included, and would blur a heavy element's edge much more.

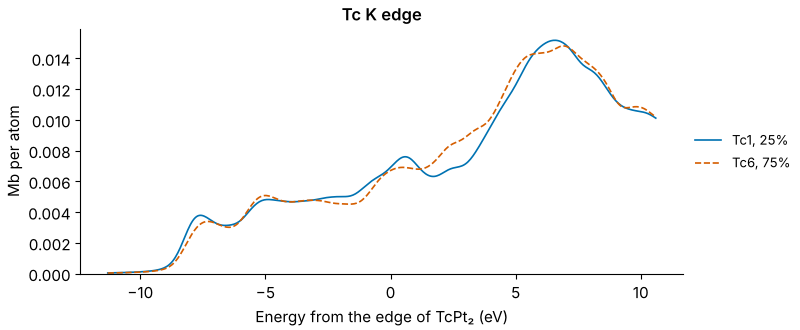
The K edges of single sites of GdTc4Pt12 (F1-1), each with the share of the element's atoms that it stands for.

## Wall times

Each is the whole time from the start to the converged result. Like runs can differ several times over from one machine to another.

```
VASP, r²SCAN, ground state, a hole in Tc1's 1s and its K edge, GdTc4Pt12 (F1-1), 102 atoms, 450 eV, 4×4×2 k-points, then 1500 bands on 4×4×3: 167.8 min on 60 virtual CPU cores (AMD EPYC)
VASP, r²SCAN, ground state, a hole in Tc6's 1s and its K edge, GdTc4Pt12 (F1-1), 102 atoms, 450 eV, 4×4×2 k-points, then 1500 bands on 4×4×3: 180.3 min on 60 virtual CPU cores (AMD EPYC)
VASP, r²SCAN, ground state, a hole in Tc1's 1s and its K edge, GdTc4Pt12 (F1-45), 102 atoms, 450 eV, 4×4×2 k-points, then 1500 bands on 4×4×3: 201.2 min on 60 virtual CPU cores (AMD EPYC)
VASP, r²SCAN, ground state, a hole in Tc3's 1s and its K edge, GdTc4Pt12 (F1-45), 102 atoms, 450 eV, 4×4×2 k-points, then 1500 bands on 4×4×3: 187.6 min on 60 virtual CPU cores (AMD EPYC)
VASP, r²SCAN, ground state, a hole in Tc1's 1s and its K edge, TcPt2, 39 atoms, 450 eV, 4×5×4 k-points, then 540 bands on 5×6×5: 22.1 min on 60 virtual CPU cores (AMD EPYC)
```
